# Charges and bonding: Mg5Sb4S2O9, polymorph S1

The nominal charges in Mg5Sb4S2O9 are Mg +2, Sb +3, S -2 and O -2.

Values are for ordering S1 (P-1) alone. It stands for 100% of this polymorph's weight at 300 K, which includes any orderings that have no DFT of their own.

Bader's analysis divides space at the surfaces across which the electron density has no gradient, so that each nucleus has a basin. The basins were found in the density of all electrons, rebuilt from the projector-augmented waves, with the weights of Yu and Trinkle in critic2. The smooth valence density was then added up in them, since a grid can't resolve the cusps at the nuclei.

The cell has 40 atoms, and these vectors in Å, which fix the axes x, y and z and all fractional coordinates: a₁ = (7.9734, 0.0061, -0.0009); a₂ = (-1.4169, 7.9659, 0.0006); a₃ = (-3.1183, -2.1530, 10.1729). The density is that of r²SCAN+rVV10 in VASP at 600 eV, on a 3×2×2 mesh of k-points, and is tabulated on a grid of 144×144×192 points.

```
       N       E                     dE             d eps       ncg     rms          rms(c)
DAV:   1    -0.458133382417E+03   -0.45813E+03   -0.96181E+00  5072   0.254E+01    0.319E+00
DAV:   2    -0.458053995232E+03    0.79387E-01   -0.94543E-01  5160   0.111E+01    0.194E+00
DAV:   3    -0.458056829411E+03   -0.28342E-02   -0.23272E-01  5504   0.323E+00    0.115E+00
DAV:   4    -0.458053438931E+03    0.33905E-02   -0.43093E-02  5488   0.220E+00    0.559E-01
DAV:   5    -0.458051260071E+03    0.21789E-02   -0.13639E-02  5392   0.125E+00    0.139E-01
DAV:   6    -0.458051155787E+03    0.10428E-03   -0.34600E-03  5168   0.553E-01    0.697E-02
DAV:   7    -0.458051157485E+03   -0.16986E-05   -0.84885E-04  5416   0.204E-01    0.354E-02
DAV:   8    -0.458051128296E+03    0.29190E-04   -0.25346E-05  2368   0.112E-01    0.212E-02
DAV:   9    -0.458051133920E+03   -0.56245E-05   -0.11070E-04  3248   0.117E-01
   1 F= -.45805113E+03 E0= -.45805113E+03  d E =-.737932E-30
```

This is critic2's table, with the atoms in order of atomic number. Volumes are in bohr³, each of 0.14818 Å³. The last column has the valence electrons in each basin, and the columns cp, ncp and mult, which label the sites, aren't used. Nor are Pop and Lap, the sums of the whole density and its Laplacian, which the cusps spoil.

```
* Integrated atomic properties
# Integrable properties 1 to 4
# Id   cp   ncp   Name  Z   mult     Volume            Pop             Lap          electrons
  1    1    1      O    8   --   1.06742100E+02  9.47366781E+00 -6.74003632E-01  7.44199956E+00
  2    2    2      O    8   --   1.04338217E+02  9.43082038E+00 -1.30716767E+00  7.41576728E+00
  3    3    3      O    8   --   1.09390860E+02  9.45795000E+00 -8.16550804E-02  7.44403344E+00
  4    4    4      O    8   --   1.03054302E+02  9.49952599E+00  3.99997656E-01  7.47628156E+00
  5    5    5      O    8   --   1.01776098E+02  9.47581551E+00  3.74824179E-01  7.44611758E+00
  6    6    6      O    8   --   1.01053476E+02  9.47355297E+00  1.02399501E-02  7.44391047E+00
  7    7    7      O    8   --   1.10619349E+02  9.44834162E+00 -1.10484383E+00  7.42666455E+00
  8    8    8      O    8   --   9.65237336E+01  9.51431756E+00  6.21114090E-01  7.44779621E+00
  9    9    9      O    8   --   1.03420219E+02  9.50035950E+00 -6.77642627E-01  7.45964484E+00
  10   10   8      O    8   --   9.65237336E+01  9.51431756E+00  6.21114090E-01  7.44779621E+00
  11   11   9      O    8   --   1.03420219E+02  9.50035950E+00 -6.77642627E-01  7.45964484E+00
  12   12   6      O    8   --   1.01053476E+02  9.47355297E+00  1.02399500E-02  7.44391047E+00
  13   13   7      O    8   --   1.10619349E+02  9.44834162E+00 -1.10484383E+00  7.42666455E+00
  14   14   1      O    8   --   1.06742100E+02  9.47366781E+00 -6.74003632E-01  7.44199956E+00
  15   15   4      O    8   --   1.03054302E+02  9.49952599E+00  3.99997656E-01  7.47628156E+00
  16   16   5      O    8   --   1.01776098E+02  9.47581551E+00  3.74824179E-01  7.44611758E+00
  17   17   2      O    8   --   1.04338217E+02  9.43082038E+00 -1.30716767E+00  7.41576728E+00
  18   18   3      O    8   --   1.09390860E+02  9.45795000E+00 -8.16550804E-02  7.44403344E+00
  19   19   10     Mg   12  --   3.20112653E+01  1.09878079E+01 -1.04748273E+00  3.05728177E-01
  20   20   11     Mg   12  --   3.27158063E+01  1.03151239E+01 -1.84780654E-01  3.22186794E-01
  21   21   12     Mg   12  --   3.68862361E+01  1.01773667E+01  9.56249376E-02  3.11070396E-01
  22   22   13     Mg   12  --   3.26026449E+01  1.02164544E+01 -1.31940763E-01  3.21079114E-01
  23   23   14     Mg   12  --   3.27511759E+01  1.02672113E+01  7.56746686E-01  3.24160659E-01
  24   24   15     Mg   12  --   3.29391535E+01  1.10142636E+01 -1.29651876E+00  3.31838899E-01
  25   25   13     Mg   12  --   3.26026449E+01  1.02164544E+01 -1.31940763E-01  3.21079114E-01
  26   26   14     Mg   12  --   3.27511759E+01  1.02672113E+01  7.56746686E-01  3.24160659E-01
  27   27   11     Mg   12  --   3.27158063E+01  1.03151239E+01 -1.84780654E-01  3.22186794E-01
  28   28   12     Mg   12  --   3.68862361E+01  1.01773667E+01  9.56249376E-02  3.11070396E-01
  29   29   16     S    16  --   2.05447586E+02  1.72286460E+01  2.92712221E+00  7.18370524E+00
  30   30   17     S    16  --   1.99185377E+02  1.70321303E+01 -1.94472070E-01  7.00672754E+00
  31   31   16     S    16  --   2.05447586E+02  1.72286460E+01  2.92712221E+00  7.18370524E+00
  32   32   17     S    16  --   1.99185377E+02  1.70321303E+01 -1.94472070E-01  7.00672754E+00
  33   33   18     Sb   51  --   1.80491549E+02  4.84385531E+01  9.05344797E-01  1.31830031E+01
  34   34   19     Sb   51  --   1.45269102E+02  4.86540553E+01 -1.67377607E+00  1.32545267E+01
  35   35   20     Sb   51  --   1.70541159E+02  4.79222343E+01  2.65300104E-01  1.35809754E+01
  36   36   21     Sb   51  --   1.75118121E+02  4.81497640E+01  8.45968536E-01  1.31915663E+01
  37   37   19     Sb   51  --   1.45269102E+02  4.86540553E+01 -1.67377607E+00  1.32545267E+01
  38   38   18     Sb   51  --   1.80491549E+02  4.84385531E+01  9.05344797E-01  1.31830031E+01
  39   39   21     Sb   51  --   1.75118121E+02  4.81497640E+01  8.45968536E-01  1.31915663E+01
  40   40   20     Sb   51  --   1.70541159E+02  4.79222343E+01  2.65300104E-01  1.35809754E+01
------------------------------------------------------------------------------------------------
  Sum                            4.36080465E+03  7.29353853E+02 -3.58657548E-12  2.72000001E+02
```

critic2 took 19.8 s, reading the grids included, with 16 threads (AMD EPYC).

The basins hold 272.000 of the cell's 272 valence electrons, and fill 646.20 of its 646.20 Å³. An atom's charge is the valence count that the calculation gives it, less the electrons N in its basin. Its radius is that of a sphere of the basin's volume.

| Site | Atoms | Fractional position | Valence | N | Charge (e) | Volume (Å³) | Radius (Å) |
| --- | --- | --- | --- | --- | --- | --- | --- |
| Mg1 | 1 | 0.000 0.500 0.000 | 2 | 0.306 | +1.694 | 4.74 | 1.04 |
| Mg2 | 2 | 0.787 0.486 0.708 | 2 | 0.322 | +1.678 | 4.85 | 1.05 |
| Mg3 | 2 | 0.455 0.615 0.614 | 2 | 0.311 | +1.689 | 5.47 | 1.09 |
| Mg4 | 2 | 0.221 0.460 0.804 | 2 | 0.321 | +1.679 | 4.83 | 1.05 |
| Mg5 | 2 | 0.593 0.423 0.901 | 2 | 0.324 | +1.676 | 4.85 | 1.05 |
| Mg6 | 1 | 0.000 0.500 0.500 | 2 | 0.332 | +1.668 | 4.88 | 1.05 |
| Sb1 | 2 | 0.675 0.787 0.948 | 15 | 13.183 | +1.817 | 26.75 | 1.86 |
| Sb2 | 2 | 0.346 0.186 0.584 | 15 | 13.255 | +1.745 | 21.53 | 1.73 |
| Sb3 | 2 | 0.845 0.122 0.789 | 15 | 13.581 | +1.419 | 25.27 | 1.82 |
| Sb4 | 2 | 0.102 0.772 0.734 | 15 | 13.192 | +1.808 | 25.95 | 1.84 |
| S1 | 2 | 0.931 0.231 0.616 | 6 | 7.184 | -1.184 | 30.44 | 1.94 |
| S2 | 2 | 0.530 0.972 0.676 | 6 | 7.007 | -1.007 | 29.52 | 1.92 |
| O1 | 2 | 0.047 0.610 0.842 | 6 | 7.442 | -1.442 | 15.82 | 1.56 |
| O2 | 2 | 0.878 0.640 0.596 | 6 | 7.416 | -1.416 | 15.46 | 1.55 |
| O3 | 2 | 0.450 0.636 0.939 | 6 | 7.444 | -1.444 | 16.21 | 1.57 |
| O4 | 2 | 0.225 0.606 0.658 | 6 | 7.476 | -1.476 | 15.27 | 1.54 |
| O5 | 2 | 0.653 0.642 0.780 | 6 | 7.446 | -1.446 | 15.08 | 1.53 |
| O6 | 2 | 0.788 0.339 0.851 | 6 | 7.444 | -1.444 | 14.97 | 1.53 |
| O7 | 2 | 0.373 0.308 0.759 | 6 | 7.427 | -1.427 | 16.39 | 1.58 |
| O8 | 2 | 0.189 0.369 0.964 | 6 | 7.448 | -1.448 | 14.30 | 1.51 |
| O9 | 2 | 0.532 0.375 0.568 | 6 | 7.460 | -1.460 | 15.33 | 1.54 |

For an error bar the charges were found again in r²SCAN with lighter settings: 500 eV, a 2×2×1 mesh, a grid of 120×120×150 points and no rVV10.

```
* Integrated atomic properties
# Integrable properties 1 to 4
# Id   cp   ncp   Name  Z   mult     Volume            Pop             Lap          electrons
  1    1    1      O    8   --   1.06355868E+02  9.45643416E+00  9.19235421E-01  7.44009297E+00
  2    2    2      O    8   --   1.04177140E+02  9.41643034E+00  4.38225004E-02  7.41533185E+00
  3    3    3      O    8   --   1.09322907E+02  9.51954463E+00  8.98702019E-01  7.44358540E+00
  4    4    4      O    8   --   1.03047337E+02  9.52656863E+00  1.28620696E-01  7.47599788E+00
  5    5    5      O    8   --   1.01540580E+02  9.51532210E+00 -7.26192960E-01  7.44403893E+00
  6    6    6      O    8   --   1.00939946E+02  9.44961578E+00  1.35722838E+00  7.44345401E+00
  7    7    7      O    8   --   1.10328341E+02  9.52839374E+00  1.30029111E+00  7.42557812E+00
  8    8    8      O    8   --   9.63561953E+01  9.44435598E+00 -2.65571053E+00  7.44671906E+00
  9    9    9      O    8   --   1.03382200E+02  9.53829586E+00  7.07694878E-01  7.46006353E+00
  10   10   8      O    8   --   9.63561953E+01  9.44435598E+00 -2.65571053E+00  7.44671906E+00
  11   11   9      O    8   --   1.03382200E+02  9.53829586E+00  7.07694878E-01  7.46006353E+00
  12   12   6      O    8   --   1.00939946E+02  9.44961578E+00  1.35722838E+00  7.44345401E+00
  13   13   7      O    8   --   1.10328341E+02  9.52839374E+00  1.30029111E+00  7.42557812E+00
  14   14   1      O    8   --   1.06355868E+02  9.45643416E+00  9.19235421E-01  7.44009297E+00
  15   15   4      O    8   --   1.03047337E+02  9.52656863E+00  1.28620696E-01  7.47599788E+00
  16   16   5      O    8   --   1.01540580E+02  9.51532210E+00 -7.26192960E-01  7.44403893E+00
  17   17   2      O    8   --   1.04177140E+02  9.41643034E+00  4.38225002E-02  7.41533185E+00
  18   18   3      O    8   --   1.09322907E+02  9.51954463E+00  8.98702019E-01  7.44358540E+00
  19   19   10     Mg   12  --   3.21373362E+01  1.18147246E+01  1.92351005E+00  3.07198135E-01
  20   20   11     Mg   12  --   3.29145070E+01  1.02203101E+01 -2.81078343E-01  3.24107184E-01
  21   21   12     Mg   12  --   3.69874205E+01  1.02532979E+01 -1.03114289E+00  3.11585491E-01
  22   22   13     Mg   12  --   3.27865041E+01  1.01398173E+01  2.94120742E-01  3.22929305E-01
  23   23   14     Mg   12  --   3.28888660E+01  1.03546522E+01 -1.51669701E+00  3.25773068E-01
  24   24   15     Mg   12  --   3.30554435E+01  1.18409294E+01 -2.71678379E-01  3.33028665E-01
  25   25   13     Mg   12  --   3.27865041E+01  1.01398173E+01  2.94120742E-01  3.22929305E-01
  26   26   14     Mg   12  --   3.28888660E+01  1.03546522E+01 -1.51669701E+00  3.25773068E-01
  27   27   11     Mg   12  --   3.29145070E+01  1.02203101E+01 -2.81078343E-01  3.24107184E-01
  28   28   12     Mg   12  --   3.69874205E+01  1.02532979E+01 -1.03114289E+00  3.11585491E-01
  29   29   16     S    16  --   2.05121351E+02  1.68224762E+01 -4.69858413E-01  7.18069233E+00
  30   30   17     S    16  --   1.99259683E+02  1.65620124E+01 -2.20933566E-01  7.00481285E+00
  31   31   16     S    16  --   2.05121351E+02  1.68224762E+01 -4.69858413E-01  7.18069233E+00
  32   32   17     S    16  --   1.99259683E+02  1.65620124E+01 -2.20933566E-01  7.00481285E+00
  33   33   18     Sb   51  --   1.80422777E+02  4.77788187E+01 -1.58554820E+00  1.31827089E+01
  34   34   19     Sb   51  --   1.45425896E+02  4.72463820E+01  6.87313930E-01  1.32553822E+01
  35   35   20     Sb   51  --   1.70948299E+02  4.77183994E+01 -9.59715996E-03  1.35840512E+01
  36   36   21     Sb   51  --   1.75600116E+02  4.79322094E+01  1.33381356E+00  1.31929844E+01
  37   37   19     Sb   51  --   1.45425896E+02  4.72463820E+01  6.87313930E-01  1.32553822E+01
  38   38   18     Sb   51  --   1.80422777E+02  4.77788187E+01 -1.58554820E+00  1.31827089E+01
  39   39   21     Sb   51  --   1.75600116E+02  4.79322094E+01  1.33381356E+00  1.31929844E+01
  40   40   20     Sb   51  --   1.70948299E+02  4.77183994E+01 -9.59716044E-03  1.35840512E+01
------------------------------------------------------------------------------------------------
  Sum                            4.36080465E+03  7.24502328E+02 -1.20011379E-11  2.72000004E+02
```

critic2 took 8.7 s, reading the grids included, with 16 threads (AMD EPYC).

Then they were found with those settings in the hybrid HSE06.

```
       N       E                     dE             d eps       ncg     rms          rms(c)
DAV:   1    -0.276135103539E+03   -0.27614E+03   -0.51478E+00  2232   0.157E+01    0.103E+00
DAV:   2    -0.276199221685E+03   -0.64118E-01   -0.48765E-01  2212   0.680E+00    0.116E+00
DAV:   3    -0.276199141788E+03    0.79897E-04   -0.59929E-02  2072   0.193E+00    0.980E-01
DAV:   4    -0.276197999266E+03    0.11425E-02   -0.12525E-02  1908   0.724E-01    0.732E-01
DAV:   5    -0.276197083879E+03    0.91539E-03   -0.10917E-03   880   0.489E-01    0.548E-01
DAV:   6    -0.276196447102E+03    0.63678E-03   -0.10308E-03   836   0.630E-01    0.413E-01
DAV:   7    -0.276196173644E+03    0.27346E-03   -0.20610E-03   884   0.518E-01    0.309E-01
DAV:   8    -0.276196077502E+03    0.96142E-04   -0.11913E-03   824   0.677E-01    0.231E-01
DAV:   9    -0.276196315710E+03   -0.23821E-03   -0.37985E-03  1028   0.505E-01    0.173E-01
DAV:  10    -0.276196422486E+03   -0.10678E-03   -0.81092E-04   720   0.591E-01    0.131E-01
DAV:  11    -0.276196501147E+03   -0.78661E-04   -0.80299E-04   744   0.437E-01    0.973E-02
DAV:  12    -0.276196575358E+03   -0.74211E-04   -0.68064E-04   708   0.531E-01    0.746E-02
DAV:  13    -0.276196648137E+03   -0.72780E-04   -0.66554E-04   696   0.389E-01    0.557E-02
DAV:  14    -0.276196713529E+03   -0.65391E-04   -0.57044E-04   672   0.476E-01
   1 F= -.27619671E+03 E0= -.27619671E+03  d E =-.356986E-22
```

```
* Integrated atomic properties
# Integrable properties 1 to 4
# Id   cp   ncp   Name  Z   mult     Volume            Pop             Lap          electrons
  1    1    1      O    8   --   1.06546310E+02  9.46115898E+00  1.05019876E+00  7.44510327E+00
  2    2    2      O    8   --   1.04575242E+02  9.42603747E+00  1.82866890E-01  7.42537132E+00
  3    3    3      O    8   --   1.09566016E+02  9.52388338E+00  8.75892451E-01  7.44789821E+00
  4    4    4      O    8   --   1.03137462E+02  9.53048237E+00  8.72315212E-02  7.47970393E+00
  5    5    5      O    8   --   1.01636469E+02  9.51961438E+00 -7.92572273E-01  7.44822347E+00
  6    6    6      O    8   --   1.00919812E+02  9.45154565E+00  1.33203432E+00  7.44600701E+00
  7    7    7      O    8   --   1.10444733E+02  9.53320797E+00  1.55613702E+00  7.43104163E+00
  8    8    8      O    8   --   9.65739069E+01  9.45112946E+00 -2.62331993E+00  7.45352081E+00
  9    9    9      O    8   --   1.03408411E+02  9.54197814E+00  7.28006017E-01  7.46381330E+00
  10   10   8      O    8   --   9.65739858E+01  9.45113185E+00 -2.62333618E+00  7.45352525E+00
  11   11   9      O    8   --   1.03408153E+02  9.54197779E+00  7.27979949E-01  7.46380433E+00
  12   12   6      O    8   --   1.00920002E+02  9.45154577E+00  1.33204897E+00  7.44601337E+00
  13   13   7      O    8   --   1.10444411E+02  9.53320729E+00  1.55610931E+00  7.43103006E+00
  14   14   1      O    8   --   1.06546482E+02  9.46115508E+00  1.05016805E+00  7.44511125E+00
  15   15   4      O    8   --   1.03137653E+02  9.53048102E+00  8.72281811E-02  7.47971316E+00
  16   16   5      O    8   --   1.01636312E+02  9.51960916E+00 -7.92502410E-01  7.44821586E+00
  17   17   2      O    8   --   1.04575338E+02  9.42603278E+00  1.82905226E-01  7.42537760E+00
  18   18   3      O    8   --   1.09565902E+02  9.52388173E+00  8.75887692E-01  7.44789406E+00
  19   19   10     Mg   12  --   3.22393175E+01  1.18215314E+01  1.63177367E+00  3.13271994E-01
  20   20   11     Mg   12  --   3.30269874E+01  1.02279217E+01 -2.65208228E-01  3.31110111E-01
  21   21   12     Mg   12  --   3.71016921E+01  1.02594471E+01 -1.05422317E+00  3.17067014E-01
  22   22   13     Mg   12  --   3.28915917E+01  1.01475663E+01  3.14993275E-01  3.30020031E-01
  23   23   14     Mg   12  --   3.29657588E+01  1.03611243E+01 -1.47901010E+00  3.31675978E-01
  24   24   15     Mg   12  --   3.31710073E+01  1.18492071E+01 -4.94717441E-01  3.40696671E-01
  25   25   13     Mg   12  --   3.28915818E+01  1.01475666E+01  3.15000497E-01  3.30020133E-01
  26   26   14     Mg   12  --   3.29657513E+01  1.03611246E+01 -1.47899741E+00  3.31675820E-01
  27   27   11     Mg   12  --   3.30269831E+01  1.02279223E+01 -2.65204015E-01  3.31110367E-01
  28   28   12     Mg   12  --   3.71016787E+01  1.02594467E+01 -1.05422525E+00  3.17066854E-01
  29   29   16     S    16  --   2.05401390E+02  1.68228751E+01 -6.89029272E-01  7.18156326E+00
  30   30   17     S    16  --   2.00087442E+02  1.65778572E+01 -1.39810621E-01  7.02098734E+00
  31   31   16     S    16  --   2.05401412E+02  1.68228584E+01 -6.89113656E-01  7.18156141E+00
  32   32   17     S    16  --   2.00087354E+02  1.65778543E+01 -1.39813353E-01  7.02098764E+00
  33   33   18     Sb   51  --   1.79656682E+02  4.77570981E+01 -1.83839069E+00  1.31614640E+01
  34   34   19     Sb   51  --   1.44458056E+02  4.72151007E+01  3.88009542E-01  1.32240612E+01
  35   35   20     Sb   51  --   1.70541701E+02  4.76988925E+01 -2.13041836E-02  1.35645729E+01
  36   36   21     Sb   51  --   1.74757367E+02  4.79089102E+01  1.81911996E+00  1.31698083E+01
  37   37   19     Sb   51  --   1.44458580E+02  4.72153024E+01  3.87994994E-01  1.32240798E+01
  38   38   18     Sb   51  --   1.79657310E+02  4.77572039E+01 -1.83845846E+00  1.31614816E+01
  39   39   21     Sb   51  --   1.74756956E+02  4.79087498E+01  1.81903485E+00  1.31697849E+01
  40   40   20     Sb   51  --   1.70541447E+02  4.76987905E+01 -2.13844913E-02  1.35645692E+01
------------------------------------------------------------------------------------------------
  Sum                            4.36080465E+03  7.24502411E+02  1.05852202E-11  2.72000004E+02
```

The error bar is the root of the sum of the squares of the two changes in each element's mean. It covers the settings and the choice between these two functionals, and not the choice of how to divide space.

| Element | First run (e) | Lighter settings (e) | HSE06 (e) | ± |
| --- | --- | --- | --- | --- |
| Mg | +1.681 | +1.679 | +1.673 | 0.007 |
| Sb | +1.697 | +1.696 | +1.720 | 0.024 |
| S | -1.095 | -1.093 | -1.101 | 0.009 |
| O | -1.445 | -1.444 | -1.449 | 0.005 |

Hirshfeld's rule divides space otherwise. It shares the density at each point among the atoms in proportion to their free, neutral densities, and usually gives smaller charges. Here it was applied to the smooth valence density of the first run.

```
* Integrated atomic properties
# Integrable properties 1 to 4
# Id   cp   ncp   Name  Z   mult     Volume            Pop             Lap          electrons
  1    1    1      O    8   --   5.76971597E+01  8.35826683E+00 -2.75841399E+00  6.31346661E+00
  2    2    2      O    8   --   5.88027608E+01  8.36298522E+00 -2.62621071E+00  6.33475686E+00
  3    3    3      O    8   --   5.75831927E+01  8.33930057E+00 -2.75668723E+00  6.31082242E+00
  4    4    4      O    8   --   5.58250954E+01  8.34948725E+00 -2.80808012E+00  6.31118454E+00
  5    5    5      O    8   --   5.59589253E+01  8.36354573E+00 -2.73306012E+00  6.31792497E+00
  6    6    6      O    8   --   5.45164615E+01  8.33912610E+00 -2.80759285E+00  6.29144999E+00
  7    7    7      O    8   --   6.00775262E+01  8.37783886E+00 -2.60415132E+00  6.33776820E+00
  8    8    8      O    8   --   5.41831156E+01  8.38680329E+00 -2.82202312E+00  6.30662339E+00
  9    9    9      O    8   --   5.57665221E+01  8.36619226E+00 -2.80506062E+00  6.31201264E+00
  10   10   8      O    8   --   5.41831156E+01  8.38680329E+00 -2.82202312E+00  6.30662339E+00
  11   11   9      O    8   --   5.57665221E+01  8.36619226E+00 -2.80506062E+00  6.31201264E+00
  12   12   6      O    8   --   5.45164615E+01  8.33912610E+00 -2.80759285E+00  6.29144999E+00
  13   13   7      O    8   --   6.00775262E+01  8.37783886E+00 -2.60415132E+00  6.33776820E+00
  14   14   1      O    8   --   5.76971597E+01  8.35826683E+00 -2.75841399E+00  6.31346661E+00
  15   15   4      O    8   --   5.58250954E+01  8.34948725E+00 -2.80808012E+00  6.31118454E+00
  16   16   5      O    8   --   5.59589253E+01  8.36354573E+00 -2.73306012E+00  6.31792497E+00
  17   17   2      O    8   --   5.88027608E+01  8.36298522E+00 -2.62621071E+00  6.33475686E+00
  18   18   3      O    8   --   5.75831927E+01  8.33930057E+00 -2.75668723E+00  6.31082242E+00
  19   19   10     Mg   12  --   9.99404923E+01  1.23985573E+01  3.66394315E+00  1.74607798E+00
  20   20   11     Mg   12  --   9.64698921E+01  1.17308688E+01  3.34953328E+00  1.76795050E+00
  21   21   12     Mg   12  --   1.11743556E+02  1.15318510E+01  3.24092057E+00  1.69218059E+00
  22   22   13     Mg   12  --   9.80337053E+01  1.16386581E+01  3.38456199E+00  1.77533689E+00
  23   23   14     Mg   12  --   1.03028087E+02  1.16554500E+01  3.47600013E+00  1.74751585E+00
  24   24   15     Mg   12  --   9.82453271E+01  1.24324693E+01  3.04524944E+00  1.78660168E+00
  25   25   13     Mg   12  --   9.80337053E+01  1.16386581E+01  3.38456199E+00  1.77533689E+00
  26   26   14     Mg   12  --   1.03028087E+02  1.16554500E+01  3.47600013E+00  1.74751585E+00
  27   27   11     Mg   12  --   9.64698921E+01  1.17308688E+01  3.34953328E+00  1.76795050E+00
  28   28   12     Mg   12  --   1.11743556E+02  1.15318510E+01  3.24092057E+00  1.69218059E+00
  29   29   16     S    16  --   1.44994856E+02  1.62557446E+01 -1.17326141E+00  6.20723322E+00
  30   30   17     S    16  --   1.45683282E+02  1.62188705E+01 -1.01694805E+00  6.19282262E+00
  31   31   16     S    16  --   1.44994856E+02  1.62557446E+01 -1.17326141E+00  6.20723322E+00
  32   32   17     S    16  --   1.45683282E+02  1.62188705E+01 -1.01694805E+00  6.19282262E+00
  33   33   18     Sb   51  --   2.29508643E+02  4.97332228E+01  2.97401319E+00  1.44740787E+01
  34   34   19     Sb   51  --   2.03508278E+02  4.98957535E+01  2.63845215E+00  1.44954153E+01
  35   35   20     Sb   51  --   2.12260305E+02  4.89347524E+01  1.58980928E+00  1.45897725E+01
  36   36   21     Sb   51  --   2.25668049E+02  4.94226952E+01  2.90360265E+00  1.44553447E+01
  37   37   19     Sb   51  --   2.03508278E+02  4.98957535E+01  2.63845215E+00  1.44954153E+01
  38   38   18     Sb   51  --   2.29508643E+02  4.97332228E+01  2.97401319E+00  1.44740787E+01
  39   39   21     Sb   51  --   2.25668049E+02  4.94226952E+01  2.90360265E+00  1.44553447E+01
  40   40   20     Sb   51  --   2.12260305E+02  4.89347524E+01  1.58980928E+00  1.45897725E+01
------------------------------------------------------------------------------------------------
  Sum                            4.36080465E+03  7.29353853E+02  3.07046832E-10  2.72000001E+02
```

critic2 took 32.8 s, reading the grids included, with 16 threads (AMD EPYC).

| Element | Valence | Mean N | Hirshfeld charge (e) | Bader charge (e) |
| --- | --- | --- | --- | --- |
| Mg | 2 | 1.750 | +0.250 | +1.681 |
| Sb | 15 | 14.504 | +0.496 | +1.697 |
| S | 6 | 6.200 | -0.200 | -1.095 |
| O | 6 | 6.315 | -0.315 | -1.445 |

The nominal charges are oxidation states that were assumed with the composition, and not calculated, so they need not be this structure's. Against them the mean Bader charges are Mg +1.68 for +2 (84%), Sb +1.70 for +3 (57%), S -1.10 for -2 (55%) and O -1.44 for -2 (72%).

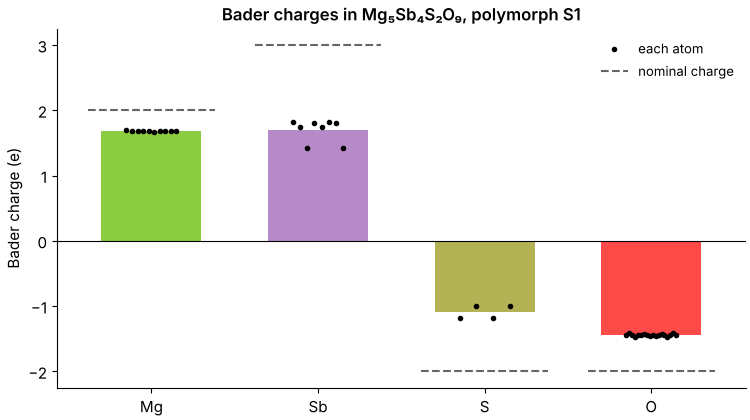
The Bader charge of each atom (dots) and each element's mean (bars), with the assumed nominal charges (dashed).

Neighbours are pairs with no third atom in the sphere that they span, and within 1.2 times either atom's nearest distance, with each distance scaled by the two covalent radii. A contact with under a fifth of the density of the densest one between the same elements is left out, as is one whose line dips twice. Along each pair's straight line the density of all electrons was interpolated, and its least value found. That lies close to the bond critical point of an unbent bond. It is low where closed shells touch, and higher where electrons are shared. Its place divides the distance into two radii.

| Pair | Distance (Å) | In the cell | Least density (e/Å³) | First radius (Å) | Second radius (Å) |
| --- | --- | --- | --- | --- | --- |
| Sb2–O7 | 1.940 | 2 | 0.917 | 0.99 | 0.95 |
| Sb1–O5 | 1.955 | 2 | 0.889 | 1.00 | 0.96 |
| Sb1–O3 | 1.956 | 2 | 0.884 | 1.02 | 0.94 |
| Sb4–O1 | 1.960 | 2 | 0.882 | 1.00 | 0.96 |
| Sb3–O6 | 1.966 | 2 | 0.867 | 1.00 | 0.96 |
| Sb4–O2 | 1.976 | 2 | 0.859 | 1.03 | 0.95 |
| Sb1–O8 | 1.983 | 2 | 0.840 | 1.01 | 0.97 |
| Sb2–O9 | 2.004 | 2 | 0.793 | 1.02 | 0.98 |
| Sb4–O4 | 2.012 | 2 | 0.785 | 1.03 | 0.99 |
| Sb3–S1 | 2.395 | 2 | 0.621 | 1.15 | 1.25 |
| Sb3–S2 | 2.454 | 2 | 0.566 | 1.18 | 1.28 |
| Sb2–S2 | 2.587 | 2 | 0.445 | 1.24 | 1.35 |
| Mg5–O7 | 1.945 | 2 | 0.380 | 0.86 | 1.09 |
| Mg5–O3 | 1.968 | 2 | 0.361 | 0.87 | 1.10 |
| Mg4–O7 | 1.974 | 2 | 0.351 | 0.87 | 1.11 |
| Mg5–O6 | 1.975 | 2 | 0.342 | 0.87 | 1.11 |
| Mg3–O5 | 1.985 | 2 | 0.347 | 0.85 | 1.13 |
| Mg6–O2 | 1.990 | 2 | 0.351 | 0.86 | 1.13 |
| Mg2–O5 | 2.009 | 2 | 0.314 | 0.88 | 1.13 |
| Mg3–O4 | 2.014 | 2 | 0.318 | 0.87 | 1.15 |
| Mg3–O9 | 2.018 | 2 | 0.324 | 0.87 | 1.15 |
| Mg6–O4 | 2.043 | 2 | 0.304 | 0.88 | 1.16 |
| Mg4–O8 | 2.045 | 2 | 0.292 | 0.88 | 1.17 |
| Mg2–O2 | 2.050 | 2 | 0.297 | 0.88 | 1.17 |
| Mg1–O6 | 2.056 | 2 | 0.286 | 0.88 | 1.17 |
| Mg1–O8 | 2.075 | 2 | 0.266 | 0.89 | 1.18 |
| Mg2–O6 | 2.080 | 2 | 0.272 | 0.89 | 1.19 |
| Mg4–O1 | 2.080 | 2 | 0.276 | 0.89 | 1.19 |
| Mg2–O9 | 2.106 | 2 | 0.251 | 0.91 | 1.20 |
| Mg4–O3 | 2.112 | 2 | 0.238 | 0.91 | 1.20 |
| Mg4–O4 | 2.120 | 2 | 0.246 | 0.91 | 1.21 |
| Mg2–O1 | 2.130 | 2 | 0.244 | 0.92 | 1.21 |
| Mg1–O1 | 2.139 | 2 | 0.216 | 0.92 | 1.22 |
| Mg3–O9 | 2.168 | 2 | 0.222 | 0.93 | 1.24 |
| Mg5–O8 | 2.190 | 2 | 0.215 | 0.92 | 1.27 |
| Mg5–O3 | 2.279 | 2 | 0.176 | 0.96 | 1.32 |
| Mg5–Sb1 | 2.842 | 2 | 0.119 | 1.08 | 1.76 |
| Mg6–S1 | 2.724 | 2 | 0.108 | 1.04 | 1.69 |
| Mg2–S1 | 2.728 | 2 | 0.129 | 1.01 | 1.72 |
| Mg4–S1 | 2.765 | 2 | 0.119 | 1.02 | 1.74 |
| Mg3–S2 | 2.785 | 2 | 0.102 | 1.06 | 1.73 |

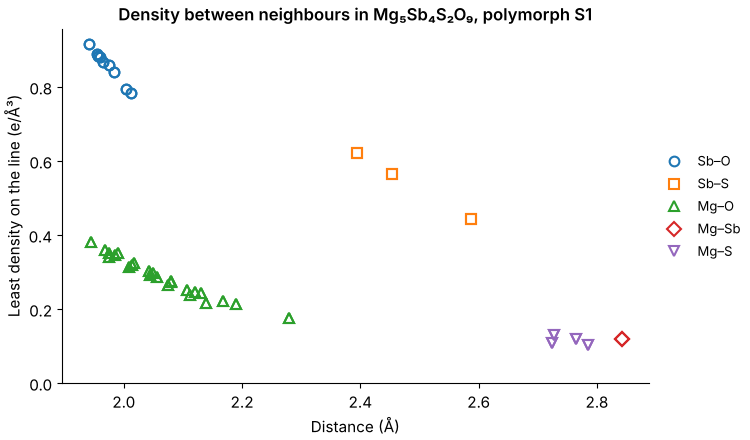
The least electron density on the straight line between each pair of neighbours, against their distance.

This is the density in e/Å³ along the densest contact of each pair of elements, against the share of the way from the first atom to the second.

| Share | Sb–O, 1.94 Å | Sb–S, 2.39 Å | Mg–O, 1.94 Å | Mg–Sb, 2.84 Å | Mg–S, 2.73 Å |
| --- | --- | --- | --- | --- | --- |
| 0.15 | 38.5 | 28.6 | 19.3 | 5.94 | 6.95 |
| 0.20 | 25.3 | 14.6 | 8.34 | 1.62 | 2 |
| 0.25 | 14 | 5.84 | 3.45 | 0.475 | 0.6 |
| 0.30 | 6.67 | 2.36 | 1.45 | 0.187 | 0.224 |
| 0.35 | 3.14 | 1.16 | 0.682 | 0.123 | 0.136 |
| 0.40 | 1.65 | 0.756 | 0.421 | 0.122 | 0.135 |
| 0.45 | 1.08 | 0.63 | 0.384 | 0.139 | 0.169 |
| 0.50 | 0.92 | 0.628 | 0.465 | 0.169 | 0.228 |
| 0.55 | 0.97 | 0.686 | 0.643 | 0.214 | 0.319 |
| 0.60 | 1.2 | 0.798 | 0.946 | 0.293 | 0.456 |
| 0.65 | 1.61 | 0.952 | 1.43 | 0.462 | 0.653 |
| 0.70 | 2.26 | 1.13 | 2.18 | 0.926 | 0.904 |
| 0.75 | 3.24 | 1.34 | 3.31 | 2.43 | 1.18 |
| 0.80 | 4.59 | 2.06 | 4.88 | 7.43 | 1.53 |
| 0.85 | 6.3 | 7.38 | 6.84 | 20.5 | 3.9 |

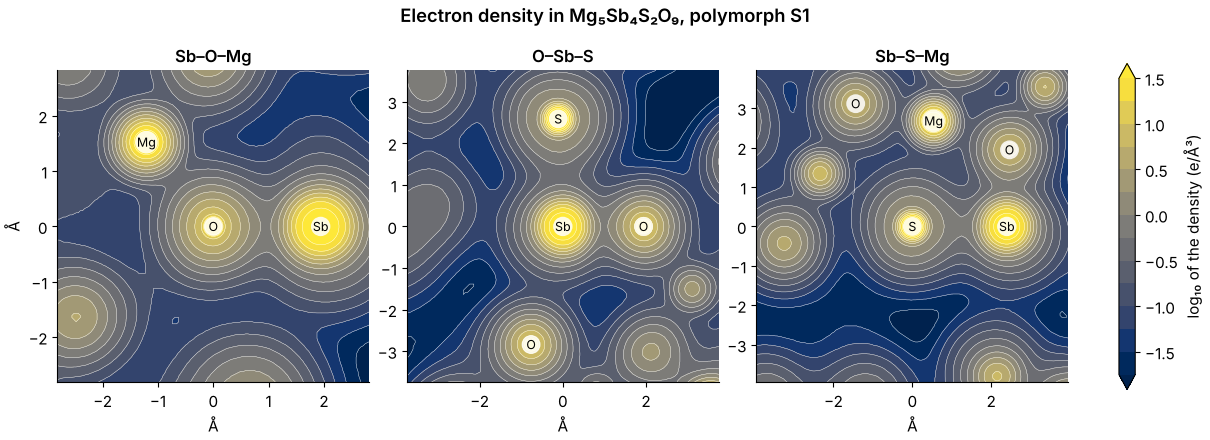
The density of all electrons in planes through Sb–O–Mg, O–Sb–S and Sb–S–Mg, with contours a quarter of a decade apart. Atoms within 0.35 Å of a plane are labelled.

The electron localisation function, ELF, is near 1 where electrons pair, 0.5 in a uniform gas, and near 0 between closed shells. It was found from the smooth valence orbitals on a grid of 48×48×70 points, so it is only qualitative near a nucleus, and means nothing inside the cores. These are its values along the same lines.

| Share | Sb–O | Sb–S | Mg–O | Mg–Sb | Mg–S |
| --- | --- | --- | --- | --- | --- |
| 0.25 | 0.04 | 0.13 | 0.08 | 0.02 | 0.07 |
| 0.30 | 0.10 | 0.27 | 0.21 | 0.04 | 0.19 |
| 0.35 | 0.20 | 0.37 | 0.40 | 0.06 | 0.38 |
| 0.40 | 0.28 | 0.42 | 0.54 | 0.08 | 0.56 |
| 0.45 | 0.33 | 0.49 | 0.66 | 0.10 | 0.69 |
| 0.50 | 0.39 | 0.62 | 0.75 | 0.12 | 0.77 |
| 0.55 | 0.51 | 0.74 | 0.81 | 0.13 | 0.82 |
| 0.60 | 0.66 | 0.79 | 0.84 | 0.15 | 0.85 |
| 0.65 | 0.77 | 0.80 | 0.86 | 0.21 | 0.87 |
| 0.70 | 0.80 | 0.78 | 0.86 | 0.25 | 0.86 |
| 0.75 | 0.78 | 0.69 | 0.84 | 0.21 | 0.83 |

| Pair | Mean ELF where the density is least |
| --- | --- |
| Sb–O | 0.41 |
| Sb–S | 0.55 |
| Mg–O | 0.58 |
| Mg–Sb | 0.07 |
| Mg–S | 0.40 |

Only the outer shell of Mg counts in this ELF, which raises it beside that element even where a bond is ionic. A high value there doesn't show covalent bonding.

Its maxima above 0.6 that lie over 0.45 Å from every nucleus mark bonding pairs, lone pairs, or the closed outer shell of an anion or a cation. One this close to a heavy atom can lie inside its core. In a void with almost no density the function is unreliable. Those over 0.5 Å beyond the nearest atom's covalent radius aren't listed. This is the highest beside each site.

| Nearest site | ELF | Fractional position | Distance (Å) | Next nearest | Its distance (Å) |
| --- | --- | --- | --- | --- | --- |
| S2 | 0.92 | 0.521 0.875 0.629 | 0.85 | Mg3 | 2.05 |
| S1 | 0.91 | 0.083 0.854 0.443 | 0.84 | Sb3 | 2.76 |
| Sb1 | 0.91 | 0.708 0.979 0.000 | 1.52 | O3 | 3.01 |
| Sb4 | 0.90 | 0.812 0.042 0.229 | 1.48 | O7 | 2.99 |
| Sb3 | 0.89 | 0.938 0.021 0.871 | 1.44 | Sb1 | 2.95 |
| O9 | 0.87 | 0.458 0.625 0.486 | 0.61 | Mg3 | 1.41 |
| O6 | 0.87 | 0.146 0.625 0.100 | 0.62 | Mg1 | 1.45 |
| O3 | 0.87 | 0.562 0.354 0.000 | 0.69 | Mg5 | 1.34 |
| O2 | 0.87 | 0.833 0.688 0.571 | 0.60 | Sb4 | 2.27 |
| O4 | 0.87 | 0.708 0.375 0.357 | 0.60 | Mg3 | 1.44 |
| O5 | 0.87 | 0.417 0.354 0.271 | 0.68 | Mg3 | 1.32 |
| O1 | 0.87 | 0.062 0.625 0.900 | 0.60 | Mg1 | 1.70 |
| O8 | 0.87 | 0.792 0.625 0.086 | 0.61 | Mg4 | 1.48 |
| O7 | 0.87 | 0.542 0.667 0.200 | 0.68 | Mg5 | 1.30 |
| Sb2 | 0.83 | 0.188 0.104 0.486 | 1.38 | O2 | 2.44 |

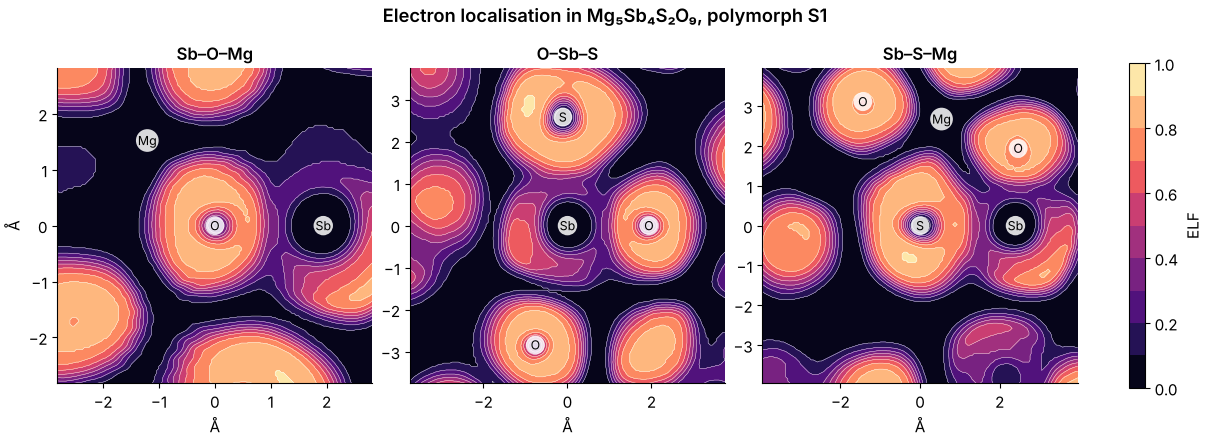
The electron localisation function of the valence electrons in planes through Sb–O–Mg, O–Sb–S and Sb–S–Mg. Atoms within 0.35 Å of a plane are labelled, and values inside their cores mean nothing. Any specks or ragged edges where the density is low are numerical noise.

VASP averages an electron's electrostatic energy in the smooth density over a small sphere round each nucleus. Between atoms of one element, a lower energy tends to bind the core electrons more tightly. It isn't a core level, which also feels exchange and correlation, and the true shape of the atom's own shells inside its sphere. So calculated core levels can split by more or less. These are VASP's values in eV, with the atoms in order of atomic number.

```
 average (electrostatic) potential at core
       1-119.8263       2-119.8485       3-119.8276       4-120.1702       5-119.8365
       6-120.2680       7-119.6203       8-119.9299       9-120.0322      10-119.9299
      11-120.0322      12-120.2680      13-119.6203      14-119.8263      15-120.1702
      16-119.8365      17-119.8485      18-119.8276      19 -39.1483      20 -39.2691
      21 -39.7321      22 -39.1208      23 -39.1684      24 -39.4892      25 -39.1208
      26 -39.1684      27 -39.2691      28 -39.7321      29-139.8800      30-140.3956
      31-139.8800      32-140.3956      33 -88.8464      34 -88.7307      35 -89.0981
      36 -88.9923      37 -88.7307      38 -88.8464      39 -88.9923      40 -89.0981
```

| Site | Energy at the core (eV) | Below the element's mean (eV) | Madelung potential of the Bader charges (V) | Of the nominal charges (V) |
| --- | --- | --- | --- | --- |
| Mg1 | -39.148 | -0.17 | -22.05 | -28.51 |
| Mg2 | -39.269 | -0.05 | -21.17 | -28.90 |
| Mg3 | -39.732 | +0.41 | -20.93 | -29.00 |
| Mg4 | -39.121 | -0.20 | -21.16 | -28.40 |
| Mg5 | -39.168 | -0.15 | -21.62 | -28.76 |
| Mg6 | -39.489 | +0.17 | -20.44 | -28.73 |
| Sb1 | -88.846 | -0.07 | -17.41 | -26.30 |
| Sb2 | -88.731 | -0.19 | -18.07 | -30.18 |
| Sb3 | -89.098 | +0.18 | -12.32 | -23.15 |
| Sb4 | -88.992 | +0.08 | -17.17 | -26.97 |
| S1 | -139.880 | -0.26 | +9.76 | +15.91 |
| S2 | -140.396 | +0.26 | +8.89 | +17.67 |
| O1 | -119.826 | -0.10 | +15.71 | +21.01 |
| O2 | -119.849 | -0.08 | +15.36 | +20.10 |
| O3 | -119.828 | -0.10 | +15.51 | +20.52 |
| O4 | -120.170 | +0.24 | +16.28 | +19.65 |
| O5 | -119.837 | -0.09 | +15.56 | +20.28 |
| O6 | -120.268 | +0.34 | +15.85 | +21.94 |
| O7 | -119.620 | -0.31 | +15.22 | +20.32 |
| O8 | -119.930 | 0.00 | +15.99 | +21.87 |
| O9 | -120.032 | +0.10 | +15.02 | +17.97 |

The Madelung potentials are Ewald sums over point charges at the other nuclei. A higher one binds electrons more tightly, but it leaves out the atom's own charge and the shapes of its neighbours, so it need not follow small shifts. Their energy, E = ½ Σ qV, is -12.84 eV per atom with the Bader charges and -26.04 with the nominal ones.
